# Thermal expansion and heat capacity: Ca2Mn2Al6Fe5HgO20, polymorph F1

The nominal charges in Ca2Mn2Al6Fe5HgO20 are Ca +2, Mn +3, Al +3, Fe +2, Hg +2 and O -2.

The phonons here are calculated in the learned interatomic potential that was used for the structure search.

A harmonic crystal doesn't expand. A real one does because its frequencies change with strain, so that straining it can lower the phonons' free energy at the cost of some elastic energy. Two routes are taken. The first expands to first order about the static structure, which gives every direction. The second finds the least of the free energy over several volumes, which also gives the bulk modulus against temperature, but it keeps the static shape of the cell at each volume. Neither includes the change of frequency that the phonons' own amplitudes bring.

Polymorph F1 is an ensemble of orderings, and the values are those of ordering F1-2 (P1, 36 atoms) alone. It stands for 95% of the weight at 300 K, which is its own and that of any other orderings that weren't calculated and are assigned to it. It is periodic, so disorder among the sites isn't included.

## Polymorph F1

The ordering (P1, 36 atoms) was taken from DFT and relaxed again in the learned potential, since phonons need a structure at rest in the forces that are used. Its volume went from 11.486 to 11.453 Å³ per atom, a change of −0.3%, and the furthest that an atom moved within the cell was 0.043 Å. The conventional cell is then a = 5.797, b = 5.827 and c = 14.274 Å, with α = 99.2°, β = 90.2° and γ = 119.5°.

The force constants come from moving each of the 36 atoms of the primitive cell by ±0.02 Å along three axes, in a supercell of 3600 atoms whose shortest repeat is 36.4 Å. On a mesh of 10×10×4 wave vectors, which avoids Γ, the frequencies reach 28.74 THz and average 11.79 THz. The lowest is 0.44 THz, so none is imaginary.

The mesh's modes are spread as follows, per atom of the crystal. Each mode is divided among the elements by their shares of its kinetic energy.

| Frequency (THz) | All | O | Al | Ca | Mn | Fe | Hg |
| --- | --- | --- | --- | --- | --- | --- | --- |
| 0.00 to 0.96 | 0.0025 | 0.0006 | 0.0003 | 0.0002 | 0.0002 | 0.0005 | 0.0007 |
| 0.96 to 1.92 | 0.0858 | 0.0042 | 0.0018 | 0.0043 | 0.0011 | 0.0038 | 0.0707 |
| 1.92 to 2.87 | 0.0601 | 0.0144 | 0.0056 | 0.0120 | 0.0040 | 0.0178 | 0.0063 |
| 2.87 to 3.83 | 0.1292 | 0.0320 | 0.0102 | 0.0346 | 0.0104 | 0.0390 | 0.0030 |
| 3.83 to 4.79 | 0.1426 | 0.0322 | 0.0109 | 0.0288 | 0.0211 | 0.0484 | 0.0012 |
| 4.79 to 5.75 | 0.1865 | 0.0396 | 0.0164 | 0.0334 | 0.0377 | 0.0585 | 0.0009 |
| 5.75 to 6.71 | 0.1814 | 0.0472 | 0.0214 | 0.0183 | 0.0418 | 0.0524 | 0.0003 |
| 6.71 to 7.67 | 0.1460 | 0.0526 | 0.0256 | 0.0120 | 0.0166 | 0.0391 | 0.0002 |
| 7.67 to 8.62 | 0.1300 | 0.0578 | 0.0255 | 0.0081 | 0.0071 | 0.0314 | 0.0001 |
| 8.62 to 9.58 | 0.1188 | 0.0588 | 0.0259 | 0.0062 | 0.0050 | 0.0229 | 0.0000 |
| 9.58 to 10.54 | 0.1583 | 0.0981 | 0.0277 | 0.0033 | 0.0048 | 0.0244 | 0.0000 |
| 10.54 to 11.50 | 0.1758 | 0.1195 | 0.0325 | 0.0021 | 0.0032 | 0.0185 | 0.0000 |
| 11.50 to 12.46 | 0.1707 | 0.1252 | 0.0310 | 0.0009 | 0.0018 | 0.0118 | 0.0000 |
| 12.46 to 13.41 | 0.1769 | 0.1222 | 0.0404 | 0.0005 | 0.0020 | 0.0118 | 0.0000 |
| 13.41 to 14.37 | 0.1374 | 0.0922 | 0.0350 | 0.0004 | 0.0013 | 0.0085 | 0.0000 |
| 14.37 to 15.33 | 0.1358 | 0.0995 | 0.0277 | 0.0004 | 0.0011 | 0.0072 | 0.0000 |
| 15.33 to 16.29 | 0.0871 | 0.0675 | 0.0145 | 0.0002 | 0.0010 | 0.0038 | 0.0000 |
| 16.29 to 17.25 | 0.1233 | 0.0976 | 0.0193 | 0.0002 | 0.0015 | 0.0048 | 0.0000 |
| 17.25 to 18.21 | 0.1444 | 0.1180 | 0.0194 | 0.0002 | 0.0018 | 0.0050 | 0.0000 |
| 18.21 to 19.16 | 0.0911 | 0.0694 | 0.0189 | 0.0001 | 0.0011 | 0.0017 | 0.0000 |
| 19.16 to 20.12 | 0.0715 | 0.0499 | 0.0188 | 0.0001 | 0.0004 | 0.0023 | 0.0000 |
| 20.12 to 21.08 | 0.0740 | 0.0595 | 0.0124 | 0.0001 | 0.0007 | 0.0014 | 0.0000 |
| 21.08 to 22.04 | 0.0960 | 0.0708 | 0.0244 | 0.0001 | 0.0001 | 0.0006 | 0.0000 |
| 22.04 to 23.00 | 0.0563 | 0.0468 | 0.0081 | 0.0001 | 0.0007 | 0.0005 | 0.0000 |
| 23.00 to 23.95 | 0.0617 | 0.0474 | 0.0135 | 0.0001 | 0.0002 | 0.0004 | 0.0000 |
| 23.95 to 24.91 | 0.0011 | 0.0008 | 0.0003 | 0.0000 | 0.0000 | 0.0000 | 0.0000 |
| 25.87 to 26.83 | 0.0200 | 0.0153 | 0.0046 | 0.0000 | 0.0000 | 0.0001 | 0.0000 |
| 26.83 to 27.79 | 0.0078 | 0.0059 | 0.0019 | 0.0000 | 0.0000 | 0.0000 | 0.0000 |
| 27.79 to 28.75 | 0.0278 | 0.0219 | 0.0059 | 0.0000 | 0.0000 | 0.0000 | 0.0000 |

### Heat capacity and entropy

With x = hν/kT, a mode adds k·x²eˣ/(eˣ − 1)² to the heat capacity, k[x/(eˣ − 1) − ln(1 − e⁻ˣ)] to the entropy, and hν/2 + kT ln(1 − e⁻ˣ) to the free energy. These are averaged over the mesh, and given per atom. The mean square frequency is 177.33 THz², which corresponds to a Debye temperature of (h/k)·√(5⟨ν²⟩/3) = 825 K.

| T (K) | Free energy (meV) | Energy (meV) | Entropy (k) | Cv (k) | Cv (J/(g K)) |
| --- | --- | --- | --- | --- | --- |
| 0 | 73.11 | 73.11 | 0.0000 | 0.0000 | 0.0000 |
| 30 | 73.09 | 73.19 | 0.0419 | 0.1020 | 0.0265 |
| 40 | 73.03 | 73.31 | 0.0815 | 0.1800 | 0.0468 |
| 50 | 72.94 | 73.51 | 0.1312 | 0.2710 | 0.0704 |
| 75 | 72.50 | 74.36 | 0.2883 | 0.5243 | 0.1363 |
| 100 | 71.68 | 75.77 | 0.4750 | 0.7864 | 0.2044 |
| 125 | 70.44 | 77.74 | 0.6781 | 1.0407 | 0.2705 |
| 150 | 68.75 | 80.24 | 0.8891 | 1.2770 | 0.3319 |
| 200 | 64.00 | 86.64 | 1.3136 | 1.6765 | 0.4357 |
| 250 | 57.46 | 94.55 | 1.7218 | 1.9781 | 0.5141 |
| 300 | 49.21 | 103.57 | 2.1031 | 2.1999 | 0.5717 |
| 350 | 39.38 | 113.42 | 2.4551 | 2.3628 | 0.6141 |
| 400 | 28.09 | 123.88 | 2.7789 | 2.4839 | 0.6455 |
| 450 | 15.47 | 134.78 | 3.0769 | 2.5753 | 0.6693 |
| 500 | 1.61 | 146.04 | 3.3521 | 2.6454 | 0.6875 |
| 600 | −29.45 | 169.29 | 3.8438 | 2.7435 | 0.7130 |
| 700 | −64.46 | 193.22 | 4.2717 | 2.8067 | 0.7294 |
| 800 | −102.93 | 217.60 | 4.6495 | 2.8494 | 0.7405 |
| 900 | −144.47 | 242.30 | 4.9869 | 2.8796 | 0.7484 |
| 1000 | −188.78 | 267.21 | 5.2915 | 2.9016 | 0.7541 |

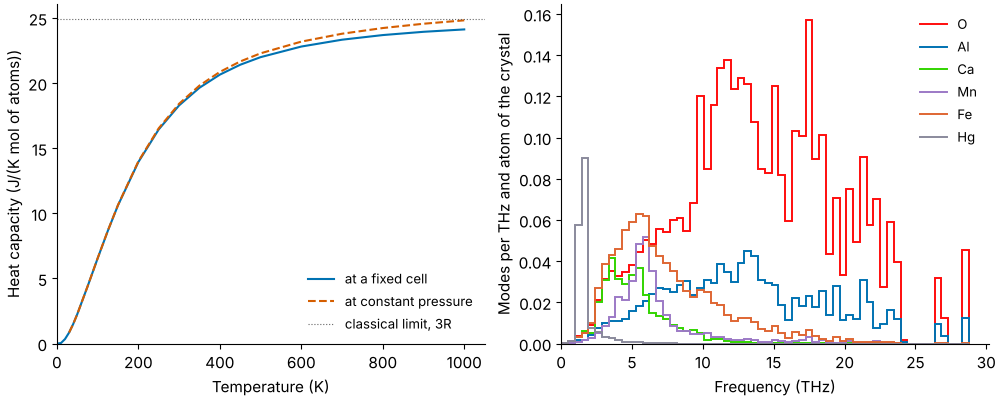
The lattice's heat capacity in F1 (left), and the density of the phonons from which it comes, divided among the elements by their shares of each mode's kinetic energy (right).

### Stiffness

The cell was strained by ±0.6% in each of the six Voigt directions, with shears as engineering strains, and its atoms were relaxed each time. x, y and z are the Cartesian axes in which the conventional cell's unit vectors are a = (1.000, 0.000, −0.001), b = (−0.493, 0.870, 0.001), c = (−0.002, −0.186, 0.983). Stresses are in GPa, and positive in tension.

| Strain | xx | yy | zz | yz | xz | xy | Energy (meV/atom) | Largest shift (Å) |
| --- | --- | --- | --- | --- | --- | --- | --- | --- |
| +xx | 1.545 | 0.598 | 0.466 | 0.046 | 0.017 | 0.010 | 0.337 | 0.012 |
| −xx | −1.452 | −0.194 | −3.218 | 0.518 | 0.117 | 0.010 | 0.343 | 0.011 |
| +yy | 0.594 | 1.458 | 0.487 | −0.086 | 0.005 | −0.013 | 0.318 | 0.015 |
| −yy | −0.621 | −1.496 | −0.480 | 0.086 | −0.006 | 0.014 | 0.323 | 0.016 |
| +zz | 0.440 | 0.472 | 1.541 | 0.014 | 0.030 | 0.024 | 0.341 | 0.020 |
| −zz | −0.008 | −0.303 | −1.031 | −0.022 | −0.057 | 0.006 | 0.420 | 0.036 |
| +yz | 0.044 | −0.088 | 0.022 | 0.269 | 0.004 | 0.016 | 0.062 | 0.012 |
| −yz | −0.047 | 0.085 | −0.003 | −0.277 | −0.003 | −0.015 | 0.063 | 0.012 |
| +xz | 0.013 | 0.001 | 0.028 | −0.002 | 0.199 | 0.044 | 0.047 | 0.018 |
| −xz | −0.018 | −0.009 | −0.010 | −0.006 | −0.200 | −0.043 | 0.047 | 0.018 |
| +xy | 0.002 | −0.018 | 0.032 | 0.011 | 0.043 | 0.401 | 0.090 | 0.012 |
| −xy | −0.003 | 0.009 | −0.009 | −0.018 | −0.044 | −0.398 | 0.089 | 0.013 |

Each column of the stiffness is the difference between two such stresses over 0.012. So C₁₁ = (1.545 − (−1.452))/0.012 = 249.7 GPa. Making the matrix symmetric and giving it the relaxed structure's symmetry changes no entry by more than 134.9 GPa.

| C (GPa) | xx | yy | zz | yz | xz | xy |
| --- | --- | --- | --- | --- | --- | --- |
| xx | 249.7 | 83.6 | 172.1 | −15.8 | −2.8 | 0.2 |
| yy | 83.6 | 246.2 | 72.6 | −14.4 | 0.9 | −2.3 |
| zz | 172.1 | 72.6 | 214.3 | 2.6 | 5.2 | 2.5 |
| yz | −15.8 | −14.4 | 2.6 | 45.5 | 0.4 | 2.5 |
| xz | −2.8 | 0.9 | 5.2 | 0.4 | 33.3 | 7.3 |
| xy | 0.2 | −2.3 | 2.5 | 2.5 | 7.3 | 66.6 |

Its least eigenvalue is 30.2 GPa, so it resists every strain. Its inverse is the compliance S, and one over the sum of S's upper left nine entries is the static bulk modulus under even pressure, 146.1 GPa.

### Grüneisen parameters

The force constants were calculated again in each of the twelve strained cells. A mode with eigenvector e and angular frequency ω then has γᵢ = −⟨e|∂D/∂εᵢ|e⟩/(2ω²) = −∂ln ω/∂εᵢ, where D is the dynamical matrix, and its volume parameter is the mean of γ along x, y and z. The optical modes at Γ are these. Modes within 0.005 THz share their mean. No separate long-range electric term is added to the phonons, so the splitting of longitudinal from transverse optical modes is missing at Γ and rough near it.

| Mode | THz | Mostly | γ xx | γ yy | γ zz | γ volume |
| --- | --- | --- | --- | --- | --- | --- |
| 4 | 1.44 | Hg 74% | 0.78 | 2.52 | 2.85 | 2.05 |
| 5 | 1.60 | Hg 67% | 2.76 | 1.60 | −0.46 | 1.30 |
| 6 | 2.03 | Hg 40% | 0.37 | 1.66 | 4.11 | 2.05 |
| 7 | 2.06 | O 25% | 0.96 | 0.82 | 3.73 | 1.84 |
| 8 | 2.24 | O 35% | −0.71 | −0.94 | −0.10 | −0.58 |
| 9 | 2.81 | Fe 37% | 2.86 | 2.40 | 3.91 | 3.06 |
| 10 | 3.04 | Fe 36% | 1.99 | 0.97 | 0.12 | 1.03 |
| 11 | 3.17 | O 49% | 3.73 | 1.78 | 3.26 | 2.92 |
| 12 | 3.41 | Ca 74% | 4.25 | 3.47 | 2.81 | 3.51 |
| 13 | 3.84 | Ca 74% | 3.40 | 4.12 | 2.73 | 3.42 |
| 14 | 4.12 | Fe 89% | −1.02 | −0.65 | 1.06 | −0.20 |
| 15 | 4.65 | Fe 43% | 0.87 | 0.76 | 1.63 | 1.08 |
| 16 | 4.72 | Ca 34% | 0.98 | 1.07 | 0.67 | 0.91 |
| 17 | 4.88 | Mn 30% | 0.95 | 0.14 | 0.45 | 0.51 |
| 18 | 4.99 | Mn 38% | −0.02 | 0.82 | 0.57 | 0.46 |
| 19 | 5.02 | Fe 34% | 0.47 | 0.26 | 0.62 | 0.45 |
| 20 | 5.30 | Fe 51% | 0.56 | 0.54 | 1.17 | 0.76 |
| 21 | 5.34 | Ca 34% | 0.87 | 1.07 | 1.50 | 1.15 |
| 22 | 5.52 | O 46% | 0.79 | 0.50 | −0.44 | 0.28 |
| 23 | 5.55 | Ca 34% | 1.17 | 0.72 | 0.83 | 0.91 |
| 24 | 5.79 | Mn 47% | 0.62 | 1.54 | 1.47 | 1.21 |
| 25 | 5.86 | Fe 45% | 0.07 | 0.35 | 0.64 | 0.36 |
| 26 | 5.93 | Mn 44% | 1.45 | 0.43 | 1.13 | 1.00 |
| 27 | 5.96 | O 29% | 0.57 | 0.75 | 0.81 | 0.71 |
| 28 | 6.16 | Al 28% | −0.03 | 0.89 | 1.07 | 0.64 |
| 29 | 6.35 | Mn 42% | 0.76 | 0.97 | 0.90 | 0.88 |
| 30 | 6.60 | Fe 34% | 0.76 | 0.70 | 0.36 | 0.60 |
| 31 | 6.90 | O 34% | 0.98 | 0.79 | 0.54 | 0.77 |
| 32 | 6.96 | O 38% | 0.87 | 0.83 | 0.42 | 0.71 |
| 33 | 7.10 | O 41% | 0.80 | 0.50 | 0.68 | 0.66 |
| 34 | 7.32 | O 35% | 0.33 | 0.91 | 0.46 | 0.57 |
| 35 | 7.43 | O 52% | 0.18 | 1.08 | 0.55 | 0.60 |
| 36 | 7.72 | O 42% | 0.56 | 1.12 | 1.29 | 0.99 |
| 37 | 7.96 | O 50% | 0.82 | 0.47 | 0.94 | 0.74 |
| 38 | 8.23 | O 50% | 0.66 | 0.81 | 1.73 | 1.07 |
| 39 | 8.57 | O 46% | 0.72 | 0.98 | 0.99 | 0.90 |
| 40 | 8.70 | O 44% | 0.60 | 0.57 | 0.68 | 0.62 |
| 41 | 8.86 | O 41% | 0.60 | 1.13 | 1.27 | 1.00 |
| 42 | 9.39 | O 91% | 1.32 | 1.57 | 1.60 | 1.50 |
| 43 | 9.47 | O 64% | 0.27 | 0.78 | 0.77 | 0.61 |
| 44 | 9.48 | O 89% | 1.43 | 1.95 | 1.38 | 1.58 |
| 45 | 9.93 | O 57% | 0.91 | 0.90 | 1.02 | 0.94 |
| 46 | 9.96 | O 69% | 1.09 | 0.87 | 1.16 | 1.04 |
| 47 | 10.15 | O 47% | 0.73 | 0.69 | 0.88 | 0.77 |
| 48 | 10.26 | O 50% | 1.29 | 0.94 | 1.56 | 1.26 |
| 49 | 10.44 | O 66% | 0.85 | 1.02 | 0.87 | 0.91 |
| 50 | 10.74 | O 81% | 1.45 | 0.82 | 0.88 | 1.05 |
| 51 | 10.76 | O 82% | 0.85 | 1.14 | 1.01 | 1.00 |
| 52 | 10.96 | O 68% | 0.56 | 0.76 | 1.09 | 0.80 |
| 53 | 11.30 | O 59% | 1.06 | 1.17 | 0.88 | 1.04 |
| 54 | 11.41 | O 66% | 0.95 | 1.21 | 1.01 | 1.06 |
| 55 | 11.48 | O 83% | 0.97 | 0.82 | 1.16 | 0.98 |
| 56 | 11.58 | O 56% | 1.02 | 1.05 | 1.32 | 1.13 |
| 57 | 11.62 | O 74% | 1.69 | 1.23 | 1.68 | 1.53 |
| 58 | 11.69 | O 87% | 0.88 | 0.99 | 1.45 | 1.11 |
| 59 | 11.97 | O 77% | 1.81 | 1.33 | 1.31 | 1.48 |
| 60 | 12.09 | O 65% | 0.94 | 1.13 | 1.23 | 1.10 |
| 61 | 12.24 | O 84% | 1.12 | 1.27 | 1.10 | 1.17 |
| 62 | 12.47 | O 74% | 1.18 | 1.23 | 1.02 | 1.14 |
| 63 | 12.69 | O 73% | 0.77 | 0.70 | 0.71 | 0.73 |
| 64 | 12.80 | O 75% | 1.56 | 1.17 | 1.15 | 1.29 |
| 65 | 13.16 | O 65% | 1.01 | 1.10 | 0.72 | 0.95 |
| 66 | 13.27 | O 65% | 0.92 | 0.92 | 1.32 | 1.05 |
| 67 | 13.41 | O 52% | 0.92 | 1.20 | 0.74 | 0.96 |
| 68 | 13.51 | O 57% | 1.22 | 1.28 | 0.70 | 1.07 |
| 69 | 13.65 | O 62% | 1.12 | 1.31 | 0.85 | 1.09 |
| 70 | 13.79 | O 56% | 1.24 | 0.86 | 1.06 | 1.05 |
| 71 | 13.97 | O 76% | 1.92 | 1.30 | 0.62 | 1.28 |
| 72 | 14.13 | O 54% | 0.77 | 0.65 | 0.73 | 0.72 |
| 73 | 14.40 | O 52% | 1.00 | 1.70 | 1.07 | 1.26 |
| 74 | 14.62 | O 56% | 0.95 | 1.36 | 1.41 | 1.24 |
| 75 | 14.92 | O 78% | 1.16 | 1.33 | 0.69 | 1.06 |
| 76 | 15.04 | O 75% | 1.52 | 1.12 | 0.86 | 1.17 |
| 77 | 15.22 | O 87% | 1.99 | 0.91 | 0.32 | 1.07 |
| 78 | 15.54 | O 77% | 1.33 | 0.87 | 1.14 | 1.11 |
| 79 | 15.79 | O 77% | 1.09 | 1.02 | 0.78 | 0.96 |
| 80 | 15.98 | O 76% | 1.18 | 1.29 | 0.94 | 1.13 |
| 81 | 16.05 | O 83% | 1.24 | 1.16 | 1.02 | 1.14 |
| 82 | 16.46 | O 78% | 0.85 | 1.21 | 0.78 | 0.95 |
| 83 | 16.63 | O 81% | 1.22 | 0.82 | 0.52 | 0.85 |
| 84 | 16.89 | Al 55% | 1.89 | 0.98 | 0.53 | 1.14 |
| 85 | 17.41 | O 81% | 1.42 | 0.76 | 0.58 | 0.92 |
| 86 | 17.61 | O 62% | 1.18 | 0.95 | 1.19 | 1.11 |
| 87 | 17.68 | O 93% | 1.22 | 1.26 | 0.92 | 1.13 |
| 88 | 17.71 | O 90% | 1.27 | 1.18 | 0.92 | 1.12 |
| 89 | 17.95 | O 80% | 1.29 | 1.10 | 1.29 | 1.23 |
| 90 | 18.32 | O 83% | 1.12 | 0.98 | 0.98 | 1.03 |
| 91 | 18.43 | O 77% | 1.14 | 1.19 | 1.22 | 1.18 |
| 92 | 18.59 | O 90% | 1.27 | 1.34 | 0.74 | 1.12 |
| 93 | 18.63 | O 75% | 0.86 | 1.10 | 0.88 | 0.94 |
| 94 | 19.10 | O 65% | 0.78 | 0.87 | 1.21 | 0.96 |
| 95 | 19.32 | O 54% | 0.53 | 0.72 | 1.40 | 0.88 |
| 96 | 19.76 | O 69% | 1.14 | 1.08 | 0.60 | 0.94 |
| 97 | 20.15 | O 75% | 1.13 | 1.04 | 0.92 | 1.03 |
| 98 | 20.78 | O 91% | 1.13 | 1.14 | 0.73 | 1.00 |
| 99 | 20.90 | O 71% | 1.51 | 1.30 | 0.88 | 1.23 |
| 100 | 21.13 | O 70% | 1.44 | 1.80 | 0.96 | 1.40 |
| 101 | 21.34 | O 75% | 1.51 | 1.67 | 0.90 | 1.36 |
| 102 | 21.67 | O 68% | 1.50 | 1.49 | 0.89 | 1.29 |
| 103 | 22.13 | O 96% | 1.09 | 1.17 | 0.60 | 0.95 |
| 104 | 22.38 | O 87% | 1.29 | 1.04 | 0.43 | 0.92 |
| 105 | 23.15 | O 84% | 1.25 | 1.19 | 0.81 | 1.08 |
| 106 | 23.61 | O 82% | 1.31 | 1.12 | 0.76 | 1.06 |
| 107 | 27.04 | O 75% | 0.41 | 0.18 | 1.19 | 0.59 |
| 108 | 28.74 | O 78% | 0.60 | 0.71 | 1.99 | 1.10 |

Over the whole mesh, with the branches numbered by frequency at each wave vector:

| Branch | Range (THz) | Mean γ | Its standard deviation | Heat capacity at 300 K (k) | Mostly |
| --- | --- | --- | --- | --- | --- |
| 1 | 0.44 to 1.38 | 2.89 | 0.96 | 0.997 | Hg 85% |
| 2 | 0.55 to 1.81 | 1.88 | 0.54 | 0.995 | Hg 81% |
| 3 | 0.82 to 1.87 | 2.83 | 0.81 | 0.994 | Hg 81% |
| 4 | 1.31 to 2.85 | 2.42 | 1.05 | 0.988 | Fe 27% |
| 5 | 1.59 to 3.18 | 1.79 | 0.97 | 0.985 | Fe 33% |
| 6 | 2.00 to 3.39 | 1.73 | 0.98 | 0.982 | Fe 31% |
| 7 | 2.20 to 3.54 | 1.66 | 1.20 | 0.979 | Fe 29% |
| 8 | 2.27 to 3.73 | 1.41 | 1.00 | 0.976 | Fe 30% |
| 9 | 2.82 to 3.89 | 1.33 | 0.98 | 0.974 | Fe 31% |
| 10 | 3.03 to 4.15 | 1.09 | 0.72 | 0.971 | Fe 31% |
| 11 | 3.23 to 4.26 | 1.11 | 0.76 | 0.968 | Fe 28% |
| 12 | 3.41 to 4.42 | 1.27 | 0.77 | 0.965 | Fe 27% |
| 13 | 3.71 to 4.58 | 1.21 | 0.85 | 0.962 | Fe 31% |
| 14 | 4.07 to 4.72 | 0.86 | 0.50 | 0.957 | Fe 42% |
| 15 | 4.15 to 4.86 | 0.86 | 0.36 | 0.955 | Fe 38% |
| 16 | 4.58 to 5.02 | 0.99 | 0.31 | 0.951 | Fe 31% |
| 17 | 4.79 to 5.18 | 0.77 | 0.32 | 0.948 | Fe 35% |
| 18 | 4.91 to 5.42 | 0.84 | 0.25 | 0.945 | Fe 33% |
| 19 | 5.05 to 5.53 | 0.87 | 0.25 | 0.942 | Fe 31% |
| 20 | 5.24 to 5.65 | 0.92 | 0.27 | 0.939 | Fe 31% |
| 21 | 5.36 to 5.80 | 0.88 | 0.23 | 0.936 | Fe 31% |
| 22 | 5.51 to 5.91 | 0.92 | 0.26 | 0.933 | Fe 30% |
| 23 | 5.58 to 6.01 | 0.83 | 0.22 | 0.931 | Fe 30% |
| 24 | 5.69 to 6.16 | 0.81 | 0.24 | 0.928 | Fe 30% |
| 25 | 5.80 to 6.36 | 0.83 | 0.17 | 0.924 | Fe 28% |
| 26 | 5.90 to 6.47 | 0.86 | 0.15 | 0.921 | Fe 28% |
| 27 | 6.01 to 6.66 | 0.83 | 0.18 | 0.917 | O 29% |
| 28 | 6.19 to 6.83 | 0.82 | 0.13 | 0.913 | Fe 29% |
| 29 | 6.28 to 7.01 | 0.74 | 0.13 | 0.909 | O 31% |
| 30 | 6.52 to 7.20 | 0.67 | 0.16 | 0.905 | O 36% |
| 31 | 6.79 to 7.34 | 0.73 | 0.15 | 0.900 | O 36% |
| 32 | 6.97 to 7.65 | 0.81 | 0.13 | 0.895 | O 35% |
| 33 | 7.09 to 7.81 | 0.82 | 0.15 | 0.890 | O 38% |
| 34 | 7.31 to 8.00 | 0.82 | 0.16 | 0.884 | O 39% |
| 35 | 7.47 to 8.18 | 0.84 | 0.18 | 0.878 | O 43% |
| 36 | 7.68 to 8.34 | 0.81 | 0.12 | 0.873 | O 44% |
| 37 | 7.88 to 8.58 | 0.86 | 0.12 | 0.867 | O 45% |
| 38 | 8.19 to 8.72 | 0.85 | 0.11 | 0.860 | O 46% |
| 39 | 8.49 to 8.87 | 0.85 | 0.09 | 0.854 | O 46% |
| 40 | 8.62 to 9.12 | 0.88 | 0.09 | 0.848 | O 45% |
| 41 | 8.89 to 9.36 | 0.90 | 0.11 | 0.840 | O 44% |
| 42 | 9.16 to 9.60 | 1.00 | 0.16 | 0.831 | O 53% |
| 43 | 9.41 to 9.71 | 1.13 | 0.18 | 0.826 | O 68% |
| 44 | 9.49 to 9.87 | 1.16 | 0.17 | 0.821 | O 67% |
| 45 | 9.75 to 10.04 | 1.08 | 0.14 | 0.816 | O 65% |
| 46 | 9.89 to 10.19 | 1.04 | 0.14 | 0.811 | O 62% |
| 47 | 10.05 to 10.34 | 1.04 | 0.12 | 0.805 | O 58% |
| 48 | 10.18 to 10.62 | 1.02 | 0.10 | 0.799 | O 56% |
| 49 | 10.25 to 10.86 | 0.98 | 0.08 | 0.791 | O 61% |
| 50 | 10.52 to 10.93 | 1.01 | 0.09 | 0.785 | O 71% |
| 51 | 10.73 to 11.07 | 1.00 | 0.10 | 0.780 | O 70% |
| 52 | 10.85 to 11.20 | 1.00 | 0.09 | 0.776 | O 68% |
| 53 | 10.99 to 11.32 | 1.05 | 0.10 | 0.771 | O 67% |
| 54 | 11.16 to 11.50 | 1.14 | 0.13 | 0.766 | O 67% |
| 55 | 11.24 to 11.65 | 1.09 | 0.12 | 0.761 | O 70% |
| 56 | 11.46 to 11.77 | 1.11 | 0.11 | 0.756 | O 71% |
| 57 | 11.61 to 11.88 | 1.12 | 0.12 | 0.751 | O 73% |
| 58 | 11.68 to 12.09 | 1.11 | 0.10 | 0.746 | O 74% |
| 59 | 11.96 to 12.25 | 1.16 | 0.10 | 0.739 | O 75% |
| 60 | 12.10 to 12.41 | 1.15 | 0.11 | 0.733 | O 74% |
| 61 | 12.25 to 12.55 | 1.13 | 0.09 | 0.727 | O 74% |
| 62 | 12.47 to 12.71 | 1.07 | 0.08 | 0.721 | O 70% |
| 63 | 12.59 to 12.87 | 1.09 | 0.13 | 0.716 | O 70% |
| 64 | 12.72 to 13.05 | 1.10 | 0.10 | 0.711 | O 70% |
| 65 | 12.88 to 13.18 | 1.07 | 0.12 | 0.705 | O 66% |
| 66 | 13.09 to 13.35 | 1.06 | 0.11 | 0.699 | O 67% |
| 67 | 13.22 to 13.51 | 1.14 | 0.11 | 0.693 | O 69% |
| 68 | 13.35 to 13.63 | 1.17 | 0.14 | 0.689 | O 67% |
| 69 | 13.50 to 13.74 | 1.10 | 0.11 | 0.683 | O 66% |
| 70 | 13.66 to 13.97 | 1.09 | 0.07 | 0.676 | O 67% |
| 71 | 13.93 to 14.21 | 1.09 | 0.05 | 0.666 | O 70% |
| 72 | 14.03 to 14.41 | 1.06 | 0.09 | 0.660 | O 68% |
| 73 | 14.31 to 14.58 | 1.08 | 0.08 | 0.652 | O 67% |
| 74 | 14.51 to 14.84 | 1.06 | 0.08 | 0.644 | O 71% |
| 75 | 14.75 to 15.04 | 1.03 | 0.06 | 0.635 | O 75% |
| 76 | 14.94 to 15.25 | 1.03 | 0.05 | 0.629 | O 75% |
| 77 | 15.14 to 15.37 | 0.98 | 0.06 | 0.623 | O 77% |
| 78 | 15.30 to 15.65 | 1.04 | 0.08 | 0.615 | O 73% |
| 79 | 15.56 to 15.92 | 1.01 | 0.07 | 0.606 | O 79% |
| 80 | 15.80 to 16.13 | 1.01 | 0.07 | 0.596 | O 81% |
| 81 | 16.03 to 16.70 | 0.97 | 0.07 | 0.581 | O 77% |
| 82 | 16.44 to 16.84 | 0.99 | 0.06 | 0.571 | O 79% |
| 83 | 16.59 to 17.01 | 1.03 | 0.08 | 0.567 | O 79% |
| 84 | 16.67 to 17.16 | 1.18 | 0.09 | 0.559 | O 78% |
| 85 | 17.11 to 17.43 | 1.12 | 0.11 | 0.549 | O 82% |
| 86 | 17.25 to 17.62 | 1.18 | 0.05 | 0.545 | O 83% |
| 87 | 17.37 to 17.70 | 1.22 | 0.07 | 0.541 | O 86% |
| 88 | 17.43 to 17.80 | 1.13 | 0.04 | 0.536 | O 80% |
| 89 | 17.78 to 18.18 | 1.09 | 0.06 | 0.525 | O 77% |
| 90 | 17.99 to 18.38 | 1.08 | 0.06 | 0.518 | O 81% |
| 91 | 18.24 to 18.44 | 1.08 | 0.06 | 0.511 | O 78% |
| 92 | 18.35 to 18.58 | 1.09 | 0.06 | 0.506 | O 77% |
| 93 | 18.70 to 19.04 | 0.96 | 0.04 | 0.492 | O 73% |
| 94 | 19.14 to 19.45 | 0.92 | 0.04 | 0.478 | O 68% |
| 95 | 19.32 to 19.77 | 0.91 | 0.03 | 0.468 | O 69% |
| 96 | 19.71 to 20.42 | 0.95 | 0.05 | 0.451 | O 76% |
| 97 | 19.94 to 20.57 | 1.02 | 0.07 | 0.441 | O 82% |
| 98 | 20.48 to 20.86 | 0.96 | 0.06 | 0.431 | O 81% |
| 99 | 20.93 to 21.24 | 1.29 | 0.08 | 0.417 | O 72% |
| 100 | 21.13 to 21.51 | 1.27 | 0.09 | 0.411 | O 73% |
| 101 | 21.36 to 21.74 | 1.14 | 0.09 | 0.402 | O 75% |
| 102 | 21.67 to 22.15 | 1.09 | 0.08 | 0.391 | O 75% |
| 103 | 22.13 to 22.34 | 0.96 | 0.02 | 0.383 | O 91% |
| 104 | 22.39 to 23.12 | 0.99 | 0.05 | 0.365 | O 73% |
| 105 | 23.15 to 23.46 | 1.13 | 0.03 | 0.350 | O 78% |
| 106 | 23.39 to 24.00 | 1.08 | 0.02 | 0.339 | O 76% |
| 107 | 26.69 to 27.04 | 0.62 | 0.01 | 0.260 | O 76% |
| 108 | 28.54 to 28.74 | 1.12 | 0.01 | 0.220 | O 79% |

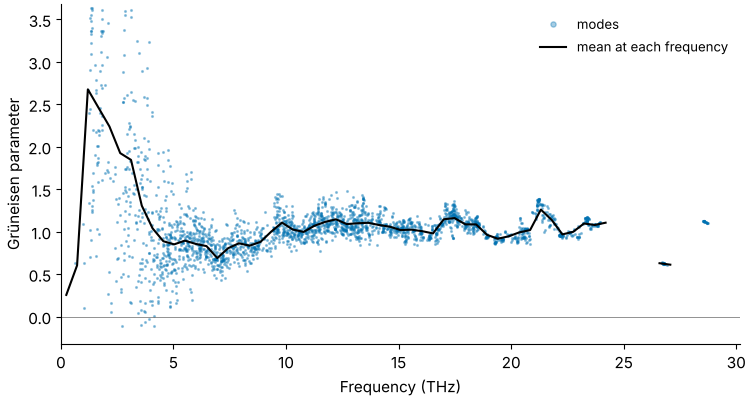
The volume Grüneisen parameters of 2,500 modes of F1 picked at random from the mesh, of which 7 lie outside the plot. A positive one softens as the crystal swells. Modes with a negative one hold 0.3% of the heat capacity at 300 K.

### Expansion to first order

Warming at a fixed cell builds up a thermal pressure, positive in compression, whose slope with temperature is Σ c·γᵢ/V over the modes, where c is a mode's heat capacity. Letting the cell yield turns that into α = S·Σ c·γ/V. At 300 K, Cv = 2.1999 k per atom and V = 11.453 Å³ per atom, so Cv/V = 2.6519 MPa/K.

| Direction | γ, weighted by heat capacity | Thermal pressure's slope (MPa/K) | α (10⁻⁶/K) |
| --- | --- | --- | --- |
| xx | 1.114 | 2.955 | 4.07 |
| yy | 1.079 | 2.862 | 8.15 |
| zz | 1.119 | 2.967 | 7.77 |
| yz | 0.012 | 0.033 | 4.59 |
| xz | 0.028 | 0.073 | 2.41 |
| xy | −0.143 | −0.380 | −6.17 |

The first three add up to a volume coefficient of 20.0×10⁻⁶/K, and the shears are engineering strains. The tensor's principal values are 1.6, 7.7, 10.7×10⁻⁶/K. Zero-point motion alone swells the static cell by 0.72% in volume. The heat capacity at constant pressure adds T·V·α·C·α, which is 0.0152 k per atom at 300 K.

| T (K) | γ = αBV/Cv | α along a (10⁻⁶/K) | along b | along c | α volume | Volume over the static one (%) | Cp (J/(K mol of atoms)) |
| --- | --- | --- | --- | --- | --- | --- | --- |
| 30 | 2.128 | −0.30 | 1.00 | 1.47 | 1.79 | 0.722 | 0.848 |
| 40 | 1.868 | −0.31 | 1.61 | 2.10 | 2.77 | 0.724 | 1.497 |
| 50 | 1.669 | −0.29 | 2.18 | 2.65 | 3.73 | 0.727 | 2.254 |
| 75 | 1.387 | −0.12 | 3.43 | 3.74 | 6.00 | 0.739 | 4.363 |
| 100 | 1.260 | 0.23 | 4.49 | 4.57 | 8.18 | 0.757 | 6.547 |
| 125 | 1.197 | 0.72 | 5.46 | 5.19 | 10.28 | 0.780 | 8.668 |
| 150 | 1.162 | 1.29 | 6.34 | 5.66 | 12.24 | 0.808 | 10.643 |
| 200 | 1.127 | 2.42 | 7.84 | 6.29 | 15.58 | 0.878 | 13.992 |
| 250 | 1.110 | 3.35 | 8.97 | 6.68 | 18.12 | 0.963 | 16.534 |
| 300 | 1.102 | 4.07 | 9.81 | 6.94 | 19.99 | 1.058 | 18.417 |
| 350 | 1.096 | 4.59 | 10.42 | 7.13 | 21.37 | 1.162 | 19.813 |
| 400 | 1.093 | 4.98 | 10.87 | 7.28 | 22.40 | 1.271 | 20.862 |
| 450 | 1.090 | 5.27 | 11.20 | 7.39 | 23.17 | 1.385 | 21.664 |
| 500 | 1.089 | 5.49 | 11.46 | 7.48 | 23.76 | 1.503 | 22.290 |
| 600 | 1.086 | 5.80 | 11.82 | 7.61 | 24.59 | 1.745 | 23.188 |
| 700 | 1.085 | 6.00 | 12.05 | 7.70 | 25.13 | 1.994 | 23.795 |
| 800 | 1.084 | 6.13 | 12.21 | 7.76 | 25.49 | 2.247 | 24.231 |
| 900 | 1.084 | 6.22 | 12.32 | 7.80 | 25.74 | 2.503 | 24.562 |
| 1000 | 1.083 | 6.29 | 12.40 | 7.83 | 25.93 | 2.762 | 24.824 |

Under 30 K the mesh is too coarse for the few modes that count.

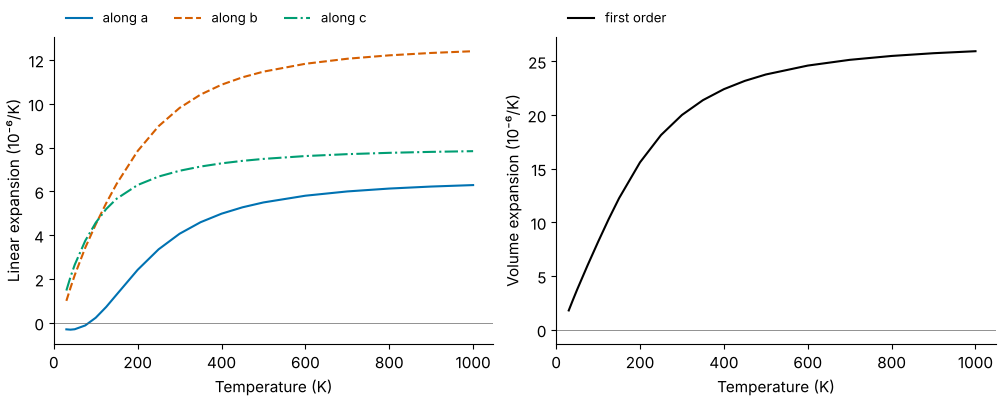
The coefficients of thermal expansion of F1, along the conventional cell's axes to first order (left) and of its volume (right).

### The quasi-harmonic approximation over volume

At each of these volumes the cell's shape and the atoms were relaxed in the static potential, and the phonons were calculated again. Energies are in meV per atom, the static one being measured from the static minimum.

| Change (%) | Volume (Å³/atom) | Static energy | Static pressure (GPa) | Lowest mode (THz) | Mean (THz) | Phonons' free energy at 0 K | 300 K | 600 K | 900 K | In the fit |
| --- | --- | --- | --- | --- | --- | --- | --- | --- | --- | --- |
| −3.5 | 11.052 | 6.58 | 5.441 | 0.44 | 12.237 | 75.91 | 53.15 | −23.04 | −135.31 | no |
| −2.0 | 11.224 | 2.09 | 2.969 | 0.45 | 12.039 | 74.69 | 51.47 | −25.75 | −139.18 | no |
| −1.0 | 11.338 | 0.54 | 1.499 | 0.45 | 11.915 | 73.92 | 50.33 | −27.62 | −141.86 | no |
| 0.0 | 11.453 | 0.00 | −0.003 | 0.45 | 11.786 | 73.11 | 49.21 | −29.45 | −144.47 | no |
| 1.0 | 11.567 | 0.50 | −1.386 | 0.44 | 11.661 | 72.34 | 48.05 | −31.36 | −147.21 | no |
| 2.0 | 11.682 | 1.96 | −2.680 | 0.44 | 11.539 | 71.59 | 46.87 | −33.33 | −150.06 | no |
| 3.5 | 11.854 | 5.81 | −4.468 | 0.44 | 11.368 | 70.52 | 45.24 | −36.07 | −154.00 | no |
| 5.0 | 12.026 | 11.47 | −6.069 | 0.44 | 11.209 | 69.53 | 43.76 | −38.54 | −157.55 | no |
| 7.0 | 12.255 | 21.56 | −8.008 | 0.44 | 11.001 | 68.24 | 41.80 | −41.82 | −162.28 | no |
| 9.5 | 12.541 | 37.84 | −10.153 | 0.42 | 10.744 | 66.65 | 39.09 | −46.48 | −169.05 | no |

Modes that are imaginary or under 0.1 THz are left out of the sums, and take their entropy with them. So the fit uses the longest run of volumes round the static one in which a real lowest mode keeps a third of its frequency, the share that is left out changes by under 0.05%, the cell relaxed, and the results lie on smooth curves.

Fewer than five volumes remain, or the least free energy lies outside them even at 0 K, so this route gives no value.

### Error bars

The first-order calculation was repeated with a supercell of 1656 atoms, a mesh of 8×8×2 and strains of ±1.0%. Its lowest mode is 0.66 THz. At 300 K the two runs give the following.

| Run | α along a (10⁻⁶/K) | along b | along c | α volume | γ = αBV/Cv | Static B (GPa) | Cp (J/(K mol of atoms)) | Entropy (J/(K mol of atoms)) |
| --- | --- | --- | --- | --- | --- | --- | --- | --- |
| Main | 4.07 | 9.81 | 6.94 | 19.99 | 1.10 | 146.12 | 18.42 | 17.49 |
| Repeated | 7.20 | 8.88 | 8.07 | 21.87 | 1.12 | 135.24 | 18.43 | 17.48 |

The potential was tested against r²SCAN+rVV10 (with 3 of the cell's spins up and 4 down, and U = 2.90 eV on Fe and 2.90 eV on Mn, from the calculation of U) in a cell of 36 atoms of F1, at rest and with every atom moved at random by about 0.06 Å along each axis, one way and then the opposite way. The part of the forces that changes sign is harmonic, and the part that keeps its sign is anharmonic.

| Part | DFT's rms force (eV/Å) | The potential's over DFT's, by least squares | Rms miss |
| --- | --- | --- | --- |
| Harmonic | 1.1115 | 0.97 | 9% |
| Anharmonic | 0.2304 | 0.88 | 133% |

Scaling each set of constants to match DFT gives a further row. The expansion goes as the cubic constants over the square of the harmonic ones, γ as their plain ratio, B as the harmonic ones, and the entropy as −1.5R times their logarithm.

| Value | Source | Arithmetic | Change |
| --- | --- | --- | --- |
| Volume expansion, first order (10⁻⁶/K) | supercell, mesh and strain | 21.87 − 19.99 | 1.88 |
| Volume expansion, first order (10⁻⁶/K) | the overall force ratio to DFT | 19.99 × (0.97²/0.88 − 1) | 1.38 |
| Grüneisen parameter, αBV/Cv | supercell, mesh and strain | 1.12 − 1.10 | 0.02 |
| Grüneisen parameter, αBV/Cv | the overall force ratio to DFT | 1.10 × (0.97/0.88 − 1) | 0.11 |
| Cp (J/(K mol of atoms)) | supercell, mesh and strain | 18.43 − 18.42 | 0.01 |
| Cp (J/(K mol of atoms)) | the expansion's bar | 2 × 2.33/19.99 × 0.13, which is Cp − Cv | 0.03 |
| Vibrational entropy (J/(K mol of atoms)) | supercell, mesh and strain | 17.48 − 17.49 | −0.01 |
| Vibrational entropy (J/(K mol of atoms)) | the overall force ratio to DFT | 1.5R × ln 0.97 | −0.38 |
| Static bulk modulus (GPa) | supercell, mesh and strain | 135.24 − 146.12 | −10.88 |
| Static bulk modulus (GPa) | the overall force ratio to DFT | 146.12 × (1/0.97 − 1) | 4.52 |

A value's bar is the root of the sum of the squares of its changes, and at least one in the last place that is printed.

## The polymorph's values

| At 300 K | Value | Error bar | The bar covers |
| --- | --- | --- | --- |
| Volume expansion, first order (10⁻⁶/K) | 20.0 | ±2.3 | supercell, mesh and strain; the overall force ratio to DFT |
| Grüneisen parameter, αBV/Cv | 1.10 | ±0.11 | supercell, mesh and strain; the overall force ratio to DFT |
| Cp (J/(K mol of atoms)) | 18.42 | ±0.03 | supercell, mesh and strain; the expansion's bar |
| Vibrational entropy (J/(K mol of atoms)) | 17.49 | ±0.38 | supercell, mesh and strain; the overall force ratio to DFT |
| Static bulk modulus (GPa) | 146.1 | ±11.8 | supercell, mesh and strain; the overall force ratio to DFT |
| Cp (J/(g K)) | 0.576 | ±0.001 | supercell, mesh and strain; the expansion's bar |
| Debye temperature of the hot limit, from the mean square frequency (K) | 825 | not calculated | nothing |

The linear expansion of F1 at 300 K, to first order and in 10⁻⁶/K, is:

| Run | Along a | Along b | Along c | Least principal value | Middle | Greatest |
| --- | --- | --- | --- | --- | --- | --- |
| Main | 4.1 | 9.8 | 6.9 | 1.6 | 7.7 | 10.7 |
| Repeated with other settings | 7.2 | 8.9 | 8.1 | 3.3 | 8.8 | 9.8 |

As a test, six supercells were drawn from the harmonic phonons' own distribution of displacements, with zero-point motion. This is the rms force that the harmonic constants miss in them, as a share of the whole, at the first of 100, 300 and 600 K where it passes 40%. The test's supercell is smaller than the phonons', and has harmonic constants of its own. A large share need not shift an element's mean frequency much.

| T (K) | All atoms of F1 | O | Al | Ca | Mn | Fe | Hg |
| --- | --- | --- | --- | --- | --- | --- | --- |
| 600 | 31% | 31% | 28% | 50% | 30% | 32% | 31% |

No bar covers anharmonicity beyond the quasi-harmonic level or the functional's error. The test against DFT enters only as overall ratios of the forces in a fixed cell, and strains nothing, so the potential's error can be far over these bars, most of all in the bulk modulus. For F1 the route over volume gave too little to compare with, so the expansion's bar lacks the two theories' difference, which may be its largest part. The potential has no spins, so magnetic order, its heat capacity and its coupling to the lattice are left out. For Ca in F1 50% of the rms force isn't harmonic at 600 K, so that element's motion is rough from there. No separate long-range electric term is added to the phonons, so the splitting of longitudinal from transverse optical modes is missing at Γ and rough near it. Values above room temperature assume that the phase survives. The electrons' heat capacity is left out.

Further known sources of error: a numerical error that none of the above covers.
